# Surface energies, cleavage and equilibrium shape: NaCuAgAuO2, polymorph F1 (part 2 of 2)

Calculated in a learned interatomic potential, except where DFT or a functional is named. The DFT runs are in VASP (r²SCAN+rVV10+U).

The nominal charges in NaCuAgAuO2 are Na +1, Cu +1, Ag +1, Au +1 and O -2.

## Slabs in DFT

The last repeat changes γ about as much as the one before, or more, so this test hasn't settled. The freed atoms may be relaxing as they would in the crystal, and not because of the face.

Once relaxed it has O, Cu and Na outermost. The atom that moved most is O 1, by 0.14 Å. The atoms are numbered in the order of VASP's output. In the table x and y lie in the face and z is the height above the slab's middle, all in Å. The move is from the atom's place in the crystal, and a positive outward move is away from the middle. Neighbours are counted out to the bonds' cutoffs.

| Atom | x | y | z | Move | Outward | Neighbours in the crystal, as cut and relaxed |
| --- | --- | --- | --- | --- | --- | --- |
| O 1 | 0.703 | 3.711 | −8.173 | 0.140 | −0.133 | 5, 4, 4 |
| O 2 | 0.703 | 0.117 | −7.967 | 0.082 | +0.053 | 5, 5, 5 |
| O 3 | 2.110 | 1.986 | −5.410 | 0.025 | −0.004 | 10, 10, 10 |
| O 4 | 2.110 | 4.532 | −5.169 | 0.035 | 0.000 | 9, 9, 9 |
| O 5 | 0.703 | 0.595 | 5.169 | 0.035 | 0.000 | 9, 9, 9 |
| O 6 | 0.703 | 3.140 | 5.410 | 0.025 | −0.004 | 10, 10, 10 |
| O 7 | 2.110 | 5.009 | 7.967 | 0.082 | +0.053 | 5, 5, 5 |
| O 8 | 2.110 | 1.416 | 8.173 | 0.140 | −0.133 | 5, 4, 4 |
| Na 9 | 2.110 | 1.943 | −7.992 | 0.093 | −0.068 | 6, 5, 5 |
| Na 10 | 0.703 | 0.230 | −5.663 | 0.029 | +0.010 | 5, 5, 5 |
| Na 11 | 2.110 | 4.897 | 5.663 | 0.029 | +0.010 | 5, 5, 5 |
| Na 12 | 0.703 | 3.184 | 7.992 | 0.093 | −0.068 | 6, 5, 5 |
| Cu 13 | 2.110 | 4.905 | −8.093 | 0.055 | −0.027 | 4, 4, 4 |
| Cu 14 | 0.703 | 3.265 | −5.317 | 0.032 | −0.001 | 4, 4, 4 |
| Cu 15 | 2.110 | 1.862 | 5.317 | 0.032 | −0.001 | 4, 4, 4 |
| Cu 16 | 0.703 | 0.222 | 8.093 | 0.055 | −0.027 | 4, 4, 4 |
| Ag 17 | 2.110 | 1.790 | −3.103 | held |  | 5, 5, 5 |
| Ag 18 | 2.110 | 4.852 | −2.996 | held |  | 5, 5, 5 |
| Ag 19 | 0.703 | 0.275 | 2.996 | held |  | 5, 5, 5 |
| Ag 20 | 0.703 | 3.337 | 3.103 | held |  | 5, 5, 5 |
| Au 21 | 0.703 | 3.289 | −1.055 | held |  | 4, 4, 4 |
| Au 22 | 0.703 | 0.339 | −1.038 | held |  | 4, 4, 4 |
| Au 23 | 2.110 | 4.788 | 1.038 | held |  | 4, 4, 4 |
| Au 24 | 2.110 | 1.837 | 1.055 | held |  | 4, 4, 4 |

These are the cut slab's bonds that have an atom within 2 Å of the outermost ones, with the same pairs of atoms after relaxing.

| Bond | Count | Mean and range as cut (Å) | Relaxed (Å) |
| --- | --- | --- | --- |
| Cu–O | 8 | 1.854 (1.85 to 1.86) | 1.852 (1.85 to 1.86) |
| Na–O | 12 | 2.351 (2.27 to 2.65) | 2.338 (2.27 to 2.58) |

The surface stress f is the face's pull on the crystal along it. VASP printed these stresses for the slab's lowest point and then for the crystal, where a negative one is tension. x and y are those of the coordinates above, in which the surface cell's edges are (2.813, 0.000) and (0.000, 5.995) Å.

```
  Direction    XX          YY          ZZ          XY          YZ          ZX
  in kB      -6.38992    -8.20196    -8.57154     0.00000     1.45636     0.00000

  Direction    XX          YY          ZZ          XY          YZ          ZX
  in kB      -6.15071    -5.53958   -16.59748     0.00000     1.20929     0.00000
```

With the slab's cell of 530.1 Å³, and the 316.3 Å³ that its atoms fill in the crystal, f = −0.01 (σ_slab V_slab − σ_crystal V_crystal)/2A in N/m. So f_xx = −0.01 × (−6.390 × 530.1 − (−6.151) × 316.3)/(2 × 16.86) = 0.43 N/m, and likewise f_yy = 0.77 and f_xy = 0.00. Its principal values are 0.43 and 0.77 N/m. A positive value means that the face would shrink, and each is the mean of the slab's two sides.

At point 2, one step from the lowest, the slab's stress was:

```
  Direction    XX          YY          ZZ          XY          YZ          ZX
  in kB      -8.31693   -10.04378   -10.43167     0.00000     2.56634     0.00000
```

That step changes a principal value by at most 0.30 N/m.

The error bar of this face's principal stresses, in N/m, is 0.303 for the last step. It leaves out the mesh, the thickness and the held atoms.

By Tersoff and Hamann's rule, an STM's current follows the density of the states between the Fermi level and the bias, at the tip. The tip is set to follow the density that those states have on average 2.5 Å above the outermost atom, or 8 times their largest near 5 Å if that is more. From VASP's partial densities the program returned:

| States | Window on the slab's zero (eV) | Levels in it | Density followed (e/Å³) | Lowest and highest tip (Å) | Corrugation (Å) |
| --- | --- | --- | --- | --- | --- |
| filled | 0.81 to 1.31 | 92 | 3.80e−06 | 1.84 and 2.65 | 0.81 |
| empty | 1.31 to 1.81 | 138 | 1.71e−05 | 1.14 and 2.80 | at least 1.66 |

The tip is kept between −2.0 and 5 Å. An image that rests on few levels depends on the k-mesh.

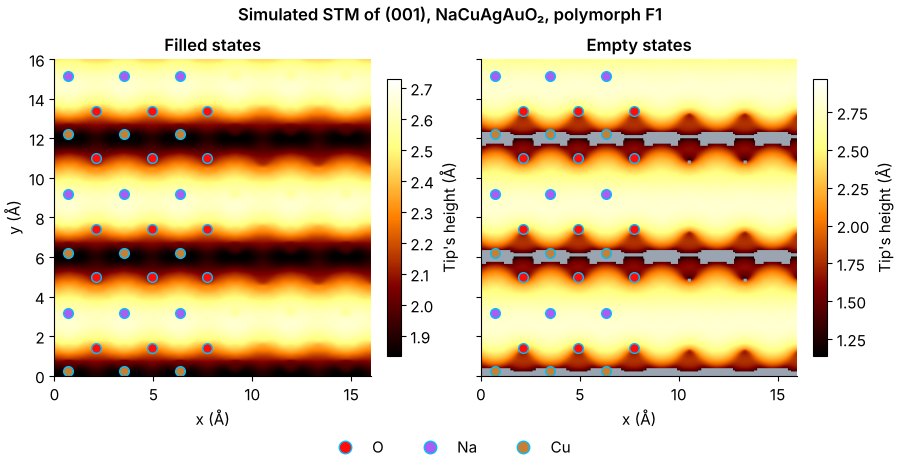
The (001) slab's upper side in a simulated constant-current STM, from its filled and empty states within 0.5 eV of the Fermi level. Heights are from the outermost atom, and the atoms within 1.2 Å of that are marked in the left half. In the grey areas the tip came within 1.5 Å of an atom, or within 0.15 Å of its lowest allowed height, before it reached that current, and gaps of under about 1 Å between such areas are grey too.

## What the slabs give

| Face | DFT (J/m²) | PET-OMat (J/m²) | Ratio | 2γ in DFT (meV/Å²) |
| --- | --- | --- | --- | --- |
| (001) | 0.469 | 0.519 | 0.90 | 58.5 |

The errors of (001) in J/m² are 0.002 for further relaxation and 0.017 for the thickness, which combine as √(0.002² + 0.017²) = 0.017. The error bars cover further relaxation and the thickness. They don't cover the mesh, any difference between the slab's and the crystal's filling of the orbitals or the functional's own error.

The least work that parts the crystal along (001) is that of making two faces, 2γ = 0.938 J/m². A real crack takes more.

## Other orderings of this polymorph

Each of these is ranked in the same way, and the faces below are calculated in DFT. Its indices refer to its own conventional cell, so they needn't name the same plane.

### F1-19

It stands for 13% of the weight, and its P1 cell has a = 5.625, b = 6.597 and c = 18.847 Å, α = 89.3°, β = 90.0° and γ = 64.9°. In PET-OMat its faces have (001) 0.513, (012) 1.145, (011) 1.172, (010) 1.225, (111) 1.299, (1 0 −1) 1.303, (110) 1.317, (100) 1.318, (0 1 −1) 1.345, (0 1 −2) 1.396 and (210) 1.453 J/m².

#### The (001) face of F1-19

The slab has 48 atoms in 1 repeat of the crystal, and as cut is 16.7 Å thick between its outermost atoms, with 14.8 Å of vacuum. Its surface cell is 5.625 by 6.597 Å at 115.1°, with an area of 33.61 Å², and its k-mesh is 7×6×1. The cut breaks 4 Na–O bonds in each surface cell. For speed the projectors are applied in real space, here and in the crystal's run. Its two sides differ, so a dipole correction is applied, and the energy is the mean of the two. The 16 atoms nearest the middle are held.

The crystal itself is calculated first, in a cell with the same surface vectors and a 7×6×2 mesh, so that errors of the mesh cancel. VASP printed:

```
  FREE ENERGIE OF THE ION-ELECTRON SYSTEM (eV)
  ---------------------------------------------------
  free  energy   TOTEN  =      -771.82562895 eV

  energy  without entropy=     -771.79009327  energy(sigma->0) =     -771.80786111

 POSITION                                       TOTAL-FORCE (eV/Angst)
 -----------------------------------------------------------------------------------
     -0.65633      5.28952     11.99813         0.003102     -0.333231     -0.083583
      3.54839      0.12660     15.15438        -0.000169     -0.102494      0.002330
     -0.65307      4.47749     17.71106         0.000688     -0.107484     -0.121525
      3.54786      0.66146      1.38415         0.033588     -0.334088      0.067343
     -0.67190      1.84463     12.21873         0.000920      0.326207     -0.045402
      3.56483      3.72213     14.75361         0.000521      0.114528      0.119527
     -0.65809      2.09952     17.30075         0.000532      0.100565      0.004646
      3.55362      3.19149      1.60238         0.020507      0.332230      0.089578
      2.15502      5.28797     12.00096         0.007695     -0.330234     -0.079863
      0.73604      0.12524     15.16380         0.000477     -0.100945     -0.002579
      2.15579      4.47751     17.71341        -0.002052     -0.107555     -0.122702
      0.74794      0.66469      1.34337        -0.020394     -0.330549      0.050453
      2.14169      1.84551     12.21600        -0.003639      0.324401     -0.045601
      0.75260      3.72243     14.75084         0.000297      0.113170      0.120828
      2.15562      2.09927     17.30196         0.004539      0.101597      0.003839
      0.75239      3.18758      1.60707        -0.029537      0.351185      0.091901
      3.55375      3.59557     12.49369        -0.004502     -0.038839     -0.085340
     -0.65162      4.88121      1.13129         0.003279      0.035853      0.063079
     -0.66143      1.90701     14.91234         0.000930     -0.002758     -0.079077
      3.55385      0.31550     17.53665        -0.007567      0.004078      0.069306
      0.74079      3.59479     12.49091        -0.001687     -0.036764     -0.080640
      0.74117      0.31731     17.56699        -0.006518      0.002873      0.080953
      2.15832      4.88994      1.13474        -0.000132      0.041966      0.058257
      2.14941      1.90701     14.91328         0.002098     -0.001264     -0.078135
     -0.65263      4.91382     14.96563         0.001288     -0.003673     -0.023530
     -0.66118      1.92923      1.46370         0.014983      0.003483     -0.035622
      3.54517      0.57546     12.13591        -0.001000     -0.001031      0.028491
      3.56240      3.28751     17.49964        -0.003700     -0.004211      0.033793
      2.16008      4.91396     14.96520         0.000878     -0.003747     -0.024014
      0.73263      0.57538     12.13649        -0.002138      0.000289      0.030268
      0.75015      3.28568     17.49892        -0.004604     -0.000155      0.033894
      2.14977      1.93030      1.45542        -0.019923      0.000677     -0.018444
     -0.65434      4.94425      9.82040        -0.004439     -0.009810      0.112563
      3.55521      3.48983      3.78983         0.003941      0.016849     -0.111213
     -0.66878      2.02825      9.91050         0.005201      0.003837      0.106513
     -0.66319      1.97776      5.75993         0.000725      0.000114      0.031560
      0.75080      0.47928      3.68179        -0.000581     -0.014912     -0.108374
      2.16055      4.96909      9.81797        -0.000518     -0.005808      0.114224
      0.74210      3.52454      3.78898         0.010086      0.006298     -0.116983
      2.14298      2.03286      9.91276         0.001903      0.007024      0.102118
      3.56633      0.46569      3.73043        -0.010544     -0.013767     -0.122677
     -0.66169      4.99148      5.75569         0.030332      0.016405      0.049165
      3.54929      0.52848      7.87092        -0.003993      0.006569     -0.051246
      3.55784      3.48094      7.84436         0.000853     -0.002360     -0.037646
      2.16445      4.99188      5.75620        -0.021227      0.003190      0.044052
      0.73606      0.53109      7.85522        -0.007277     -0.011762     -0.029060
      2.14081      1.97867      5.75392         0.004293     -0.005104      0.052193
      0.74478      3.47130      7.84979         0.002481     -0.010843     -0.057619
 -----------------------------------------------------------------------------------
    total drift:                               -0.053944     -0.050028     -0.028438
```

Its 48 atoms have −771.8079 eV, or −16.07933 eV each, and its largest force is 0.364 eV/Å. Those leftover forces are taken off the slab's, and the work that they do is added back to its energy, so that only the face moves the atoms.

The slab's point 1:

```
       N       E                     dE             d eps       ncg     rms          rms(c)
DAV:   1    -0.795985238344E+03   -0.79599E+03   -0.23484E+02 54270   0.142E+02    0.252E+01
DAV:   2    -0.835662339079E+03   -0.39677E+02   -0.28118E+02 53070   0.228E+02    0.585E+01
DAV:   3    -0.774130353054E+03    0.61532E+02   -0.18167E+02 55470   0.124E+02    0.185E+01
DAV:   4    -0.771579242908E+03    0.25511E+01   -0.29559E+01 59025   0.532E+01    0.145E+01
DAV:   5    -0.769963851957E+03    0.16154E+01   -0.12742E+01 47640   0.588E+01    0.120E+01
DAV:   6    -0.769988075672E+03   -0.24224E-01   -0.23560E+00 60180   0.166E+01    0.109E+01
DAV:   7    -0.769495984665E+03    0.49209E+00   -0.39045E+00 48135   0.191E+01    0.770E+00
DAV:   8    -0.769692366063E+03   -0.19638E+00   -0.71387E-01 60870   0.165E+01    0.707E+00
DAV:   9    -0.769689169827E+03    0.31962E-02   -0.51947E+00 57090   0.181E+01    0.451E+00
DAV:  10    -0.769726234238E+03   -0.37064E-01   -0.25844E-01 61680   0.313E+00    0.489E+00
DAV:  11    -0.769672720714E+03    0.53514E-01   -0.56045E-02 56925   0.569E+00    0.485E+00
DAV:  12    -0.769712966205E+03   -0.40245E-01   -0.63785E-02 58980   0.409E+00    0.526E+00
DAV:  13    -0.769818960130E+03   -0.10599E+00   -0.17104E-01 54225   0.776E+00    0.655E+00
DAV:  14    -0.769814608161E+03    0.43520E-02   -0.42287E-01 59265   0.694E+00    0.626E+00
DAV:  15    -0.769832384947E+03   -0.17777E-01   -0.55427E-01 56655   0.646E+00    0.622E+00
DAV:  16    -0.769803278336E+03    0.29107E-01   -0.57104E-02 60060   0.345E+00    0.562E+00
DAV:  17    -0.769801144150E+03    0.21342E-02   -0.14676E-02 60360   0.745E-01    0.556E+00
DAV:  18    -0.769794658671E+03    0.64855E-02   -0.61644E-03 57810   0.136E+00    0.547E+00
DAV:  19    -0.769791977675E+03    0.26810E-02   -0.23284E-02 57600   0.235E+00    0.501E+00
DAV:  20    -0.769783081633E+03    0.88960E-02   -0.11389E-02 61395   0.122E+00    0.470E+00
DAV:  21    -0.769766660727E+03    0.16421E-01   -0.16128E-02 60015   0.150E+00    0.400E+00
DAV:  22    -0.769747865425E+03    0.18795E-01   -0.13727E-02 60600   0.171E+00    0.358E+00
DAV:  23    -0.769735212408E+03    0.12653E-01   -0.55939E-03 60945   0.140E+00    0.332E+00
DAV:  24    -0.769705619095E+03    0.29593E-01   -0.13630E-02 56235   0.234E+00    0.256E+00
DAV:  25    -0.769689846792E+03    0.15772E-01   -0.25158E-02 61695   0.188E+00    0.209E+00
DAV:  26    -0.769687682993E+03    0.21638E-02   -0.80886E-03 60225   0.819E-01    0.179E+00
DAV:  27    -0.769684571722E+03    0.31113E-02   -0.65000E-03 58395   0.911E-01    0.117E+00
DAV:  28    -0.769682696586E+03    0.18751E-02   -0.86626E-03 60735   0.124E+00    0.669E-01
DAV:  29    -0.769683001191E+03   -0.30461E-03   -0.23524E-03 59520   0.480E-01    0.562E-01
DAV:  30    -0.769683127293E+03   -0.12610E-03   -0.73724E-04 54855   0.332E-01    0.471E-01
DAV:  31    -0.769683247068E+03   -0.11978E-03   -0.11211E-03 56745   0.435E-01    0.338E-01
DAV:  32    -0.769683381319E+03   -0.13425E-03   -0.58099E-04 51945   0.307E-01    0.270E-01
DAV:  33    -0.769683616305E+03   -0.23499E-03   -0.55756E-04 45465   0.292E-01    0.191E-01
DAV:  34    -0.769683769610E+03   -0.15330E-03   -0.25660E-04 49965   0.162E-01    0.160E-01
DAV:  35    -0.769683755117E+03    0.14493E-04   -0.73588E-05 35655   0.878E-02    0.142E-01
DAV:  36    -0.769683882294E+03   -0.12718E-03   -0.83983E-05 33555   0.128E-01    0.101E-01
DAV:  37    -0.769683976841E+03   -0.94547E-04   -0.65195E-05 23655   0.147E-01    0.102E-01
DAV:  38    -0.769684200833E+03   -0.22399E-03   -0.14189E-04 30690   0.125E-01    0.728E-02
DAV:  39    -0.769684159518E+03    0.41314E-04   -0.18439E-05 22740   0.512E-02    0.789E-02
DAV:  40    -0.769684172166E+03   -0.12648E-04   -0.13662E-05 23355   0.327E-02
   1 F= -.76968417E+03 E0= -.76966234E+03  d E =-.436710E-01  mag=    -0.0068

  FREE ENERGIE OF THE ION-ELECTRON SYSTEM (eV)
  ---------------------------------------------------
  free  energy   TOTEN  =      -769.68417217 eV

  energy  without entropy=     -769.64050116  energy(sigma->0) =     -769.66233666

 dipolmoment           0.000000      0.000000      0.126405 electrons x Angstroem

 POSITION                                       TOTAL-FORCE (eV/Angst)
 -----------------------------------------------------------------------------------
     -0.66311      2.39800      7.28029         0.007809      0.250977     -0.084152
      2.15750      2.39803      7.28166         0.008794      0.248039     -0.078425
     -0.65123      4.83068      7.48421        -0.003707     -0.304273      0.026606
      2.15073      4.83060      7.48683         0.004628     -0.301668      0.026722
      0.74579      0.48139     10.31049        -0.031799     -0.221044     -0.003385
      3.54514      0.47302     10.45695         0.043473     -0.243963      0.097172
      3.55048      3.04089     10.52179         0.027545      0.251704      0.143299
      0.74957      3.02967     10.50881        -0.038744      0.261324      0.120440
     -0.65312      4.94347     20.97532        -0.003482     -0.273289     -0.138299
      2.15854      4.94257     20.97757         0.010038     -0.271867     -0.133837
      2.14435      1.51850     21.16523        -0.002748      0.247024     -0.017301
     -0.66823      1.51732     21.17071        -0.001489      0.250468     -0.011705
      0.75823      3.12219     23.95687        -0.008267      0.319118     -0.055017
      3.57059      3.12190     23.95883        -0.002910      0.321184     -0.060820
      0.76069      5.53947     24.14684        -0.005365     -0.255871      0.024202
     -2.05156      5.53937     24.14734        -0.010469     -0.255036      0.023370
      3.55215      0.62907      6.91909         0.000674     -0.016919      0.029871
      0.74003      0.68772      7.88133         0.001742     -0.015323      0.054373
     -0.64018      4.70566      9.89242        -0.009113      0.050311      0.064817
      2.13975      4.71437      9.89536         0.017395      0.044304      0.067641
      0.74483      3.27065     21.58366         0.005609     -0.054460     -0.069725
      3.55669      3.27016     21.58458         0.002197     -0.051151     -0.070414
      4.96712      1.31254     23.84264         0.001935      0.008116     -0.029013
      2.15460      1.31481     23.87405         0.001319      0.007583     -0.030475
      0.74891      3.60310      7.33814        -0.011324     -0.009615      0.176397
      3.56117      3.61166      7.34849        -0.004908     -0.050516      0.142514
      2.15146      1.76317     10.43044        -0.036039      0.012653     -0.038049
     -0.66803      1.76246     10.44238         0.036381      0.007349     -0.079080
      3.54805      0.23898     21.07844         0.002438     -0.006911      0.090183
      0.73619      0.23921     21.07890        -0.004773     -0.016121      0.084616
      2.16521      4.33578     24.10395         0.006718      0.056020     -0.150838
     -0.64709      4.33594     24.10402         0.005748      0.044581     -0.151878
      0.75109      0.21438     12.63575        -0.002281     -0.023963     -0.163820
      0.74238      3.25964     12.74294         0.011550      0.013876     -0.300423
      3.55550      3.22492     12.74379        -0.004000      0.080823     -0.231517
     -0.66291      1.71286     14.71389         0.000648      0.000336      0.030879
      2.16084      4.70419     18.77193        -0.003646     -0.030895      0.207995
     -0.65406      4.67935     18.77436        -0.001289     -0.031640      0.206671
     -0.66849      1.76334     18.86446        -0.001927     -0.001436      0.175272
      2.14327      1.76796     18.86672         0.008817      0.004103      0.166418
      3.56661      0.20079     12.68439        -0.017737     -0.070742     -0.060157
      2.14110      1.71376     14.70788         0.007883      0.003767      0.055574
     -0.66141      4.72658     14.70965         0.047838      0.048829      0.062477
      2.16474      4.72698     14.71016        -0.045942      0.033659      0.055568
      3.55812      3.21604     16.79832         0.002325     -0.018315     -0.054580
      0.74507      3.20640     16.80375        -0.001397     -0.022774     -0.056050
      0.73635      0.26619     16.80918        -0.005936     -0.019869     -0.014169
      3.54957      0.26357     16.82487        -0.004213      0.001515     -0.049949
 -----------------------------------------------------------------------------------
    total drift:                               -0.013031     -0.013443     -0.020851

 magnetization (x)

# of ion       s       p       d       f       tot
--------------------------------------------------
    1       -0.000  -0.001  -0.000   0.000  -0.001
    2       -0.000  -0.001  -0.000   0.000  -0.001
    3        0.000   0.000   0.000   0.000   0.000
    4        0.000   0.000   0.000   0.000   0.000
    5        0.009   0.076   0.001   0.000   0.086
    6        0.009   0.070   0.001   0.000   0.079
    7        0.009   0.067   0.001   0.000   0.076
    8        0.009   0.069   0.001   0.000   0.078
    9       -0.009  -0.068  -0.001   0.000  -0.078
   10       -0.009  -0.068  -0.001   0.000  -0.078
   11       -0.009  -0.074  -0.001   0.000  -0.083
   12       -0.009  -0.073  -0.001   0.000  -0.082
   13       -0.000  -0.000  -0.000   0.000  -0.000
   14       -0.000  -0.000  -0.000   0.000  -0.000
   15        0.000   0.001   0.000   0.000   0.001
   16        0.000   0.001   0.000   0.000   0.001
   17       -0.000   0.000   0.000   0.000  -0.000
   18       -0.000  -0.000   0.000   0.000  -0.000
   19        0.003   0.003   0.000   0.000   0.006
   20        0.003   0.003   0.000   0.000   0.006
   21       -0.003  -0.003   0.000   0.000  -0.006
   22       -0.003  -0.003   0.000   0.000  -0.006
   23        0.000   0.000   0.000   0.000   0.000
   24        0.000   0.000   0.000   0.000   0.000
   25        0.000   0.000  -0.005   0.000  -0.004
   26       -0.000  -0.000   0.007  -0.000   0.007
   27       -0.003  -0.005   0.604  -0.000   0.595
   28       -0.004  -0.006   0.638  -0.000   0.628
   29        0.004   0.006  -0.620   0.000  -0.611
   30        0.004   0.006  -0.621   0.000  -0.611
   31       -0.000   0.000  -0.034   0.000  -0.034
   32        0.000  -0.000   0.033  -0.000   0.033
   33       -0.000  -0.000   0.001  -0.000   0.000
   34       -0.000  -0.000   0.000   0.000  -0.000
   35       -0.000  -0.000   0.001   0.000   0.000
   36       -0.000   0.000  -0.000  -0.000  -0.001
   37        0.000   0.000  -0.001  -0.000  -0.000
   38        0.000   0.000  -0.001  -0.000  -0.000
   39        0.000   0.000  -0.001   0.000  -0.000
   40        0.000   0.000  -0.001   0.000  -0.000
   41       -0.000  -0.001   0.001   0.000  -0.000
   42       -0.000   0.000  -0.001  -0.000  -0.001
   43       -0.000  -0.001   0.000  -0.000  -0.000
   44       -0.000  -0.001   0.001   0.000  -0.000
   45       -0.000   0.000  -0.000   0.000   0.000
   46       -0.000   0.001  -0.001  -0.000  -0.000
   47        0.000  -0.000   0.001   0.000   0.001
   48        0.000  -0.000   0.001   0.000   0.001
--------------------------------------------------
tot         -0.001  -0.002   0.002   0.000  -0.002
```

The whole job in r²SCAN+rVV10+U, with the crystal's run, took 345 minutes on a machine with 60 CPU cores. For each point the relaxation's driver returned the following. Its force is the largest on a free atom, after the crystal's are taken off.

| Point | Energy (eV) | Work added back (eV) | Largest force (eV/Å) | Surface energy (J/m²) | Expected further fall (J/m²) | Electronic cycles |
| --- | --- | --- | --- | --- | --- | --- |
| 1 | −769.6623 | 0.0711 | 0.291 | 0.5283 | 0.0340 | 40 |

At the lowest point, γ = (E_slab + W − N e_crystal)/2A = (−769.6623 + (0.0711) − 48 × (−16.07933))/(2 × 33.61) = 0.03297 eV/Å², or 0.528 J/m². PET-OMat gave 0.513. The largest force on a held atom is 0.30 eV/Å. No step was taken in DFT, so this is its energy at PET-OMat's geometry, and a step is expected to gain 0.0340 J/m².

To test the thickness, the same cut is relaxed in PET-OMat with more repeats and a deeper skin of free atoms, in the cut's own symmetry. It returned:

| Atoms | Thickness (Å) | Energy (eV) | Crystal's energy per atom (eV) | γ (J/m²) |
| --- | --- | --- | --- | --- |
| 48 | 16.71 | −212.2195 | −4.466063 | 0.5128 |
| 96 | 35.55 | −426.6141 | −4.466063 | 0.5071 |
| 144 | 54.40 | −641.0598 | −4.466063 | 0.4893 |

The last repeat changes γ about as much as the one before, or more, so this test hasn't settled. The freed atoms may be relaxing as they would in the crystal, and not because of the face.

Once relaxed it has O, Cu and Na outermost on top and Na, O and Cu below. The atom that moved most is Na 17, by 0.79 Å. The atoms are numbered in the order of VASP's output. In the table x and y lie in the face and z is the height above the slab's middle, all in Å. The move is from the atom's place in the crystal, and a positive outward move is away from the middle. Neighbours are counted out to the bonds' cutoffs.

| Atom | x | y | z | Move | Outward | Neighbours in the crystal, as cut and relaxed |
| --- | --- | --- | --- | --- | --- | --- |
| O 1 | −0.663 | 2.398 | −8.484 | 0.325 | +0.130 | 5, 4, 4 |
| O 2 | 2.158 | 2.398 | −8.482 | 0.326 | +0.130 | 5, 4, 4 |
| O 3 | −0.651 | 4.831 | −8.280 | 0.488 | +0.336 | 5, 5, 5 |
| O 4 | 2.151 | 4.831 | −8.277 | 0.487 | +0.336 | 5, 5, 5 |
| O 5 | 0.746 | 0.481 | −5.453 | 0.083 | −0.013 | 6, 6, 6 |
| O 6 | 3.545 | 0.473 | −5.307 | 0.141 | −0.119 | 6, 6, 5 |
| O 7 | 3.550 | 3.041 | −5.242 | 0.119 | +0.035 | 5, 5, 5 |
| O 8 | 0.750 | 3.030 | −5.255 | 0.119 | +0.052 | 5, 5, 5 |
| O 9 | −0.653 | 4.943 | 5.211 | 0.084 | +0.023 | 5, 5, 5 |
| O 10 | 2.159 | 4.943 | 5.214 | 0.084 | +0.023 | 5, 5, 5 |
| O 11 | 2.144 | 1.518 | 5.401 | 0.062 | −0.005 | 6, 6, 6 |
| O 12 | −0.668 | 1.517 | 5.407 | 0.063 | −0.002 | 6, 6, 6 |
| O 13 | 0.758 | 3.122 | 8.193 | 0.420 | +0.252 | 5, 5, 5 |
| O 14 | 3.571 | 3.122 | 8.195 | 0.419 | +0.251 | 5, 5, 5 |
| O 15 | 0.761 | 5.539 | 8.383 | 0.301 | +0.039 | 5, 4, 4 |
| O 16 | −2.052 | 5.539 | 8.383 | 0.298 | +0.030 | 5, 4, 4 |
| Na 17 | 3.552 | 0.629 | −8.845 | 0.792 | +0.727 | 6, 5, 4 |
| Na 18 | 0.740 | 0.688 | −7.883 | 0.423 | −0.205 | 6, 5, 5 |
| Na 19 | −0.640 | 4.706 | −5.871 | 0.213 | +0.193 | 5, 5, 5 |
| Na 20 | 2.140 | 4.714 | −5.869 | 0.214 | +0.193 | 5, 5, 5 |
| Na 21 | 0.745 | 3.271 | 5.820 | 0.151 | +0.139 | 5, 5, 5 |
| Na 22 | 3.557 | 3.270 | 5.821 | 0.150 | +0.137 | 5, 5, 5 |
| Na 23 | −0.658 | 1.313 | 8.079 | 0.330 | −0.024 | 6, 5, 5 |
| Na 24 | 2.155 | 1.315 | 8.110 | 0.327 | +0.007 | 6, 5, 5 |
| Cu 25 | 0.749 | 3.603 | −8.426 | 0.417 | +0.270 | 4, 4, 4 |
| Cu 26 | 3.561 | 3.612 | −8.415 | 0.416 | +0.260 | 4, 4, 4 |
| Cu 27 | 2.151 | 1.763 | −5.333 | 0.100 | −0.021 | 4, 4, 4 |
| Cu 28 | −0.668 | 1.762 | −5.321 | 0.101 | −0.025 | 4, 4, 4 |
| Cu 29 | 3.548 | 0.239 | 5.315 | 0.073 | −0.011 | 4, 4, 4 |
| Cu 30 | 0.736 | 0.239 | 5.315 | 0.072 | −0.012 | 4, 4, 4 |
| Cu 31 | 2.165 | 4.336 | 8.340 | 0.364 | +0.185 | 4, 4, 4 |
| Cu 32 | −0.647 | 4.336 | 8.340 | 0.363 | +0.184 | 4, 4, 4 |
| Ag 33 | 0.751 | 0.214 | −3.128 | held |  | 9, 9, 9 |
| Ag 34 | 0.742 | 3.260 | −3.021 | held |  | 9, 9, 9 |
| Ag 35 | 3.555 | 3.225 | −3.020 | held |  | 9, 9, 9 |
| Ag 36 | −0.663 | 1.713 | −1.050 | held |  | 12, 12, 12 |
| Ag 37 | 2.161 | 4.704 | 3.008 | held |  | 9, 9, 9 |
| Ag 38 | −0.654 | 4.679 | 3.010 | held |  | 9, 9, 9 |
| Ag 39 | −0.668 | 1.763 | 3.101 | held |  | 9, 9, 9 |
| Ag 40 | 2.143 | 1.768 | 3.103 | held |  | 9, 9, 9 |
| Au 41 | 3.567 | 0.201 | −3.079 | held |  | 6, 6, 6 |
| Au 42 | 2.141 | 1.714 | −1.056 | held |  | 5, 5, 5 |
| Au 43 | −0.661 | 4.727 | −1.054 | held |  | 4, 4, 4 |
| Au 44 | 2.165 | 4.727 | −1.054 | held |  | 4, 4, 4 |
| Au 45 | 3.558 | 3.216 | 1.034 | held |  | 5, 5, 5 |
| Au 46 | 0.745 | 3.206 | 1.040 | held |  | 5, 5, 5 |
| Au 47 | 0.736 | 0.266 | 1.045 | held |  | 5, 5, 5 |
| Au 48 | 3.550 | 0.264 | 1.061 | held |  | 5, 5, 5 |

These are the cut slab's bonds that have an atom within 2 Å of the outermost ones, with the same pairs of atoms after relaxing.

| Bond | Count | Mean and range as cut (Å) | Relaxed (Å) |
| --- | --- | --- | --- |
| Cu–O | 16 | 1.853 (1.85 to 1.86) | 1.860 (1.85 to 1.87) |
| Na–O | 24 | 2.352 (2.26 to 2.70) | 2.404 (2.26 to 3.54) |

Over the orderings F1-1 and F1-19, which stand for 99% of the weight at 300 K, the lowest face in DFT averages 0.48 J/m², with a spread of 0.02. The weighted mean is (0.854 × 0.469 + 0.135 × 0.528)/0.989 = 0.477 J/m².

## Result

The one face calculated in r²SCAN+rVV10+U, (001), has 0.47 ± 0.02 J/m², with O, Cu and Na outermost. Its cut breaks 2 Na–O bonds in each surface cell. Making two such faces takes 2γ = 0.94 J/m², or 59 meV/Å². PET-OMat gives 0.52 for it. The error bars cover further relaxation and the thickness. They don't cover the mesh, any difference between the slab's and the crystal's filling of the orbitals or the functional's own error. In PET-OMat the 12 faces run from 0.52 to 1.46 J/m².

By PET-OMat's energies the equilibrium crystal has the most area on (001) (53% of its area), (210) (30%) and (1 0 −1) (5%), with a mean of 0.85 J/m².

## Limits

The faces are clean, in vacuum and at 0 K, and have the crystal's own composition. A rearrangement that one shake missed, a reconstruction in a larger cell, another termination or adsorbed molecules could lower them. Spin–orbit coupling is left out, though it is strong in Au. PET-OMat's test of the thickness didn't settle on (001), so that part of its error bar is unsure.
